# Permittivity and Born charges: Zn3BP3O12, polymorph S1

The nominal charges in Zn3BP3O12 are Zn +2, B +3, P +5 and O -2.

## The electrons' response

A steady field polarises the electrons while the nuclei stay where they are. Density-functional perturbation theory gives that response, local fields included, here in r²SCAN in our DFT code, starting from a mesh of 3×3×3 k-points. The cell is the one that was relaxed for the vibrations, in r²SCAN+rVV10, and the axes are its Cartesian ones. The gap in this run is 4.76 eV.

It returned the following, as our script lays it out, with the sites numbered from 0 in the order B1, B2, O1, O2, O3, O4, O5, O6, O7, O8, O9, O10, O11, O12, O13, O14, O15, O16, O17, O18, O19, O20, O21, O22, O23, O24, P1, P2, P3, P4, P5, P6, Zn1, Zn2, Zn3, Zn4, Zn5, Zn6.

```
  ε∞ (high-frequency dielectric tensor):
        2.831539     0.000000     0.005801
        0.000000     2.842750    -0.000000
        0.005801    -0.000000     2.826726
  Born effective charges Z* (e; rows j = field, columns β = displacement):
    site 0:
          2.741435    -0.157360     0.322615
          0.349362     2.548107    -0.009265
         -0.414510     0.267162     2.625368
    site 1:
          2.741435     0.157360     0.322615
         -0.349362     2.548107     0.009265
         -0.414510    -0.267162     2.625368
    site 2:
         -1.683931     0.299374    -0.597429
          0.165165    -1.370079     0.290898
         -0.464874     0.273036    -1.773863
    site 3:
         -1.774982    -0.795080    -0.192772
         -0.797259    -2.019889     0.195797
         -0.123738     0.312525    -1.646609
    site 4:
         -2.012450     0.004630     0.825945
         -0.065691    -1.110898     0.103410
          0.901631     0.094464    -1.857549
    site 5:
         -1.631976    -0.092161    -0.228738
         -0.082776    -1.623515    -0.747696
         -0.297055    -0.775925    -1.910981
    site 6:
         -2.156383    -0.410944     0.194342
         -0.431811    -1.973139     0.218022
          0.115555     0.073397    -1.053769
    site 7:
         -1.326954     0.247364     0.494374
          0.406933    -1.706396    -0.567192
          0.552632    -0.511764    -1.755561
    site 8:
         -1.897688    -0.431781     0.163475
         -0.470937    -1.638072     0.304295
          0.249084     0.450230    -1.470133
    site 9:
         -1.598337    -0.177120    -0.460183
         -0.274299    -1.392942    -0.641627
         -0.516442    -0.460314    -2.149381
    site 10:
         -1.440836     0.705711     0.173009
          0.608444    -2.319010    -0.252241
          0.268778    -0.270858    -1.293208
    site 11:
         -1.501200     0.461879     0.043950
          0.640782    -1.858962     0.293188
          0.035074     0.358487    -1.699946
    site 12:
         -1.681846     0.019595    -0.693993
         -0.017332    -1.016060     0.190428
         -0.681867     0.067829    -2.545474
    site 13:
         -1.464205     0.683963    -0.097211
          0.592906    -2.344316     0.397132
         -0.127541     0.354099    -1.079535
    site 14:
         -1.631976     0.092161    -0.228738
          0.082776    -1.623515     0.747696
         -0.297055     0.775925    -1.910981
    site 15:
         -1.440836    -0.705711     0.173009
         -0.608444    -2.319010     0.252241
          0.268778     0.270858    -1.293208
    site 16:
         -2.012450    -0.004630     0.825945
          0.065691    -1.110898    -0.103410
          0.901631    -0.094464    -1.857549
    site 17:
         -1.683931    -0.299374    -0.597429
         -0.165165    -1.370079    -0.290898
         -0.464874    -0.273036    -1.773863
    site 18:
         -1.464205    -0.683963    -0.097211
         -0.592906    -2.344316    -0.397132
         -0.127541    -0.354099    -1.079535
    site 19:
         -1.897688     0.431781     0.163475
          0.470937    -1.638072    -0.304295
          0.249084    -0.450230    -1.470133
    site 20:
         -1.326954    -0.247364     0.494374
         -0.406933    -1.706396     0.567192
          0.552632     0.511764    -1.755561
    site 21:
         -1.501200    -0.461879     0.043950
         -0.640782    -1.858962    -0.293188
          0.035074    -0.358487    -1.699946
    site 22:
         -1.774982     0.795080    -0.192772
          0.797259    -2.019889    -0.195797
         -0.123738    -0.312525    -1.646609
    site 23:
         -1.598337     0.177120    -0.460183
          0.274299    -1.392942     0.641627
         -0.516442     0.460314    -2.149381
    site 24:
         -1.681846    -0.019595    -0.693993
          0.017332    -1.016060    -0.190428
         -0.681867    -0.067829    -2.545474
    site 25:
         -2.156383     0.410944     0.194342
          0.431811    -1.973139    -0.218022
          0.115555    -0.073397    -1.053769
    site 26:
          3.976876    -0.141987    -0.332193
          0.088683     3.523725    -0.403778
          0.181257    -0.067154     3.618794
    site 27:
          3.424323    -0.087520     0.347053
          0.061671     3.618963     0.245929
          0.379068    -0.325259     3.644669
    site 28:
          3.084691     0.320130     0.095411
         -0.376383     3.755435     0.108358
         -0.163490     0.047539     3.485415
    site 29:
          3.976876     0.141987    -0.332193
         -0.088683     3.523725     0.403778
          0.181257     0.067154     3.618794
    site 30:
          3.084691    -0.320130     0.095411
          0.376383     3.755435    -0.108358
         -0.163490    -0.047539     3.485415
    site 31:
          3.424323     0.087520     0.347053
         -0.061671     3.618963    -0.245929
          0.379068     0.325259     3.644669
    site 32:
          2.257429    -0.076177    -0.156789
          0.042917     2.228840     0.120250
         -0.010443     0.268293     2.201583
    site 33:
          2.382729     0.038114    -0.043501
         -0.007053     2.327283    -0.010461
         -0.006370     0.046009     2.325566
    site 34:
          2.303306    -0.100746     0.142633
         -0.191315     2.370926    -0.065729
          0.123250    -0.127931     2.334613
    site 35:
          2.257429     0.076177    -0.156789
         -0.042917     2.228840    -0.120250
         -0.010443    -0.268293     2.201583
    site 36:
          2.303306     0.100746     0.142633
          0.191315     2.370926     0.065729
          0.123250     0.127931     2.334613
    site 37:
          2.382729    -0.038114    -0.043501
          0.007053     2.327283     0.010461
         -0.006370    -0.046009     2.325566
  Z* charge neutrality: 0.01774349 e pre-enforcement
  ε∞ is read to err by 0.005844, Z* by 0.001128 e
```

This build chooses its own k-points for the field. Its relative estimates, times the values, put the error of ε∞ at 0.00584 and that of the charges at 0.00113 e.

The principal values of the electronic permittivity ε∞ are 2.823, 2.835 and 2.843, with a mean of 2.834. Their square roots, 1.680, 1.684 and 1.686, are the refractive indices well below the gap and above the vibrations.

## Born charges

A Born charge Z*(αβ) is the dipole along α that appears for each Å that the atom moves along β, which is also the force along β in a field along α. The charges have to sum to zero over the cell. Our DFT code's raw ones missed that by 0.018 e, which it took off itself. The printed tensors come to the following in e, for one atom of each site:

| Site | Atoms | Mean | Principal values of the symmetric part |
| --- | --- | --- | --- |
| B1 | 2 | 2.638 | 2.42 2.72 2.78 |
| O1 | 2 | -1.609 | -2.39 -1.25 -1.19 |
| O2 | 2 | -1.814 | -2.71 -1.76 -0.97 |
| O3 | 2 | -1.660 | -2.81 -1.14 -1.03 |
| O4 | 2 | -1.722 | -2.61 -1.58 -0.98 |
| O5 | 2 | -1.728 | -2.53 -1.63 -1.02 |
| O6 | 2 | -1.596 | -2.57 -1.25 -0.97 |
| O7 | 2 | -1.669 | -2.41 -1.46 -1.14 |
| O8 | 2 | -1.714 | -2.70 -1.34 -1.10 |
| O9 | 2 | -1.684 | -2.75 -1.25 -1.06 |
| O10 | 2 | -1.687 | -2.35 -1.68 -1.02 |
| O11 | 2 | -1.748 | -2.93 -1.31 -1.00 |
| O12 | 2 | -1.629 | -2.77 -1.16 -0.96 |
| P1 | 2 | 3.706 | 3.32 3.80 3.99 |
| P2 | 2 | 3.563 | 3.15 3.61 3.92 |
| P3 | 2 | 3.442 | 3.08 3.47 3.78 |
| Zn1 | 2 | 2.229 | 2.01 2.24 2.44 |
| Zn2 | 2 | 2.345 | 2.30 2.34 2.39 |
| Zn3 | 2 | 2.336 | 2.17 2.25 2.59 |

The mean Born charges are +2.64 on B (nominally +3), -1.69 on O (nominally -2), +3.57 on P (nominally +5) and +2.30 on Zn (nominally +2). A Born charge differs from the ion's own charge because electrons shift along the bonds as their lengths change. The nominal charges are only those assumed for the formula, and needn't be the ions' own.

## The lattice's part

In a slow field the ions move too, along the modes that were calculated for the vibrations at Γ. A mode with the mass-weighted eigenvector e has the dipole p(α) = Σ Z*(αβ) e(β)/√m, summed over the atoms, and adds 4π(e²/4πε₀) p(α) p(β)/(V ω²) to the permittivity, where e²/4πε₀ = 14.400 eV Å.

For the mode that adds most, at 117 cm⁻¹ (A′), |p|² is 0.14242 e²/amu, ω² is 0.05073 eV/Å²/amu and V is 422.72 Å³. So it adds 4π × 14.400 × 0.14242/(422.72 × 0.05073) = 1.202 to the trace, or 0.401 to the mean. All the real modes that carry a dipole follow.

| cm⁻¹ | Symmetry | Dipole p (e/√amu) | Δε xx | yy | zz | yz | xz | xy | Mean |
| --- | --- | --- | --- | --- | --- | --- | --- | --- | --- |
| 60.9 | A′ | -0.1813 0.0000 -0.0698 | 1.032 | 0.000 | 0.153 | 0.000 | 0.397 | 0.000 | 0.395 |
| 65.6 | A″ | 0.0000 0.0335 0.0000 | 0.000 | 0.030 | 0.000 | 0.000 | 0.000 | 0.000 | 0.010 |
| 81.7 | A′ | 0.0456 0.0000 -0.0549 | 0.036 | 0.000 | 0.053 | 0.000 | -0.044 | 0.000 | 0.030 |
| 83.5 | A′ | -0.1952 0.0000 -0.1161 | 0.636 | 0.000 | 0.225 | 0.000 | 0.378 | 0.000 | 0.287 |
| 87.7 | A″ | 0.0000 0.0075 0.0000 | 0.000 | 0.001 | 0.000 | 0.000 | 0.000 | 0.000 | 0.000 |
| 100.2 | A″ | 0.0000 0.0776 0.0000 | 0.000 | 0.070 | 0.000 | 0.000 | 0.000 | 0.000 | 0.023 |
| 113.8 | A′ | -0.1883 0.0000 0.2464 | 0.319 | 0.000 | 0.546 | 0.000 | -0.417 | 0.000 | 0.288 |
| 116.1 | A″ | 0.0000 0.1586 0.0000 | 0.000 | 0.217 | 0.000 | 0.000 | 0.000 | 0.000 | 0.072 |
| 117.5 | A′ | 0.3427 0.0000 -0.1580 | 0.991 | 0.000 | 0.211 | 0.000 | -0.457 | 0.000 | 0.401 |
| 121.3 | A″ | 0.0000 0.0408 0.0000 | 0.000 | 0.013 | 0.000 | 0.000 | 0.000 | 0.000 | 0.004 |
| 122.1 | A′ | -0.0654 0.0000 -0.1249 | 0.033 | 0.000 | 0.122 | 0.000 | 0.064 | 0.000 | 0.052 |
| 129.7 | A″ | 0.0000 0.1608 0.0000 | 0.000 | 0.179 | 0.000 | 0.000 | 0.000 | 0.000 | 0.060 |
| 134.8 | A″ | 0.0000 0.1386 0.0000 | 0.000 | 0.123 | 0.000 | 0.000 | 0.000 | 0.000 | 0.041 |
| 135.0 | A′ | -0.0240 0.0000 -0.1727 | 0.004 | 0.000 | 0.191 | 0.000 | 0.027 | 0.000 | 0.065 |
| 144.8 | A″ | 0.0000 -0.0184 0.0000 | 0.000 | 0.002 | 0.000 | 0.000 | 0.000 | 0.000 | 0.001 |
| 145.5 | A′ | 0.2789 0.0000 0.2529 | 0.428 | 0.000 | 0.352 | 0.000 | 0.388 | 0.000 | 0.260 |
| 153.0 | A′ | 0.1078 0.0000 -0.1137 | 0.058 | 0.000 | 0.064 | 0.000 | -0.061 | 0.000 | 0.041 |
| 158.9 | A″ | 0.0000 0.0111 0.0000 | 0.000 | 0.001 | 0.000 | 0.000 | 0.000 | 0.000 | 0.000 |
| 165.9 | A″ | 0.0000 0.1388 0.0000 | 0.000 | 0.082 | 0.000 | 0.000 | 0.000 | 0.000 | 0.027 |
| 166.3 | A′ | -0.2990 0.0000 -0.3546 | 0.376 | 0.000 | 0.529 | 0.000 | 0.446 | 0.000 | 0.302 |
| 175.2 | A″ | 0.0000 -0.4089 0.0000 | 0.000 | 0.634 | 0.000 | 0.000 | 0.000 | 0.000 | 0.211 |
| 175.7 | A′ | 0.0272 0.0000 -0.1819 | 0.003 | 0.000 | 0.125 | 0.000 | -0.019 | 0.000 | 0.043 |
| 179.9 | A″ | 0.0000 0.1737 0.0000 | 0.000 | 0.109 | 0.000 | 0.000 | 0.000 | 0.000 | 0.036 |
| 186.9 | A′ | 0.3533 0.0000 -0.2401 | 0.416 | 0.000 | 0.192 | 0.000 | -0.283 | 0.000 | 0.203 |
| 190.2 | A′ | -0.0811 0.0000 0.0328 | 0.021 | 0.000 | 0.003 | 0.000 | -0.009 | 0.000 | 0.008 |
| 191.1 | A″ | 0.0000 -0.2309 0.0000 | 0.000 | 0.170 | 0.000 | 0.000 | 0.000 | 0.000 | 0.057 |
| 207.8 | A′ | 0.0293 0.0000 -0.1447 | 0.002 | 0.000 | 0.056 | 0.000 | -0.011 | 0.000 | 0.020 |
| 208.8 | A″ | 0.0000 -0.2056 0.0000 | 0.000 | 0.113 | 0.000 | 0.000 | 0.000 | 0.000 | 0.038 |
| 213.6 | A″ | 0.0000 0.1725 0.0000 | 0.000 | 0.076 | 0.000 | 0.000 | 0.000 | 0.000 | 0.025 |
| 223.5 | A′ | 0.1231 0.0000 0.1193 | 0.035 | 0.000 | 0.033 | 0.000 | 0.034 | 0.000 | 0.023 |
| 234.4 | A″ | 0.0000 0.4190 0.0000 | 0.000 | 0.372 | 0.000 | 0.000 | 0.000 | 0.000 | 0.124 |
| 239.9 | A″ | 0.0000 0.2283 0.0000 | 0.000 | 0.105 | 0.000 | 0.000 | 0.000 | 0.000 | 0.035 |
| 250.0 | A′ | 0.4399 0.0000 0.1463 | 0.361 | 0.000 | 0.040 | 0.000 | 0.120 | 0.000 | 0.133 |
| 254.6 | A′ | 0.0604 0.0000 0.1646 | 0.007 | 0.000 | 0.049 | 0.000 | 0.018 | 0.000 | 0.018 |
| 260.9 | A″ | 0.0000 -0.1934 0.0000 | 0.000 | 0.064 | 0.000 | 0.000 | 0.000 | 0.000 | 0.021 |
| 265.9 | A′ | 0.0749 0.0000 0.2820 | 0.009 | 0.000 | 0.131 | 0.000 | 0.035 | 0.000 | 0.047 |
| 269.2 | A″ | 0.0000 -0.1922 0.0000 | 0.000 | 0.059 | 0.000 | 0.000 | 0.000 | 0.000 | 0.020 |
| 283.7 | A′ | 0.0771 0.0000 0.3843 | 0.009 | 0.000 | 0.214 | 0.000 | 0.043 | 0.000 | 0.074 |
| 286.8 | A′ | 0.2824 0.0000 0.0787 | 0.113 | 0.000 | 0.009 | 0.000 | 0.031 | 0.000 | 0.041 |
| 301.2 | A″ | 0.0000 -0.0298 0.0000 | 0.000 | 0.001 | 0.000 | 0.000 | 0.000 | 0.000 | 0.000 |
| 302.7 | A″ | 0.0000 -0.2989 0.0000 | 0.000 | 0.114 | 0.000 | 0.000 | 0.000 | 0.000 | 0.038 |
| 307.2 | A′ | -0.3335 0.0000 0.1725 | 0.137 | 0.000 | 0.037 | 0.000 | -0.071 | 0.000 | 0.058 |
| 329.4 | A′ | 0.2616 0.0000 -0.0202 | 0.073 | 0.000 | 0.000 | 0.000 | -0.006 | 0.000 | 0.025 |
| 334.1 | A″ | 0.0000 0.1743 0.0000 | 0.000 | 0.032 | 0.000 | 0.000 | 0.000 | 0.000 | 0.011 |
| 342.6 | A′ | 0.0434 0.0000 0.0692 | 0.002 | 0.000 | 0.005 | 0.000 | 0.003 | 0.000 | 0.002 |
| 353.6 | A″ | 0.0000 -0.1129 0.0000 | 0.000 | 0.012 | 0.000 | 0.000 | 0.000 | 0.000 | 0.004 |
| 369.5 | A″ | 0.0000 -0.1147 0.0000 | 0.000 | 0.011 | 0.000 | 0.000 | 0.000 | 0.000 | 0.004 |
| 376.6 | A′ | -0.0777 0.0000 -0.1493 | 0.005 | 0.000 | 0.018 | 0.000 | 0.010 | 0.000 | 0.008 |
| 389.6 | A″ | 0.0000 0.2406 0.0000 | 0.000 | 0.044 | 0.000 | 0.000 | 0.000 | 0.000 | 0.015 |
| 390.9 | A′ | -0.1348 0.0000 0.4781 | 0.014 | 0.000 | 0.174 | 0.000 | -0.049 | 0.000 | 0.063 |
| 402.9 | A″ | 0.0000 0.0367 0.0000 | 0.000 | 0.001 | 0.000 | 0.000 | 0.000 | 0.000 | 0.000 |
| 416.3 | A′ | 0.0292 0.0000 -0.2336 | 0.001 | 0.000 | 0.037 | 0.000 | -0.005 | 0.000 | 0.012 |
| 438.4 | A″ | 0.0000 -0.2305 0.0000 | 0.000 | 0.032 | 0.000 | 0.000 | 0.000 | 0.000 | 0.011 |
| 449.7 | A′ | 0.2105 0.0000 -0.1222 | 0.026 | 0.000 | 0.009 | 0.000 | -0.015 | 0.000 | 0.011 |
| 450.4 | A″ | 0.0000 -0.0980 0.0000 | 0.000 | 0.006 | 0.000 | 0.000 | 0.000 | 0.000 | 0.002 |
| 459.0 | A″ | 0.0000 -0.3037 0.0000 | 0.000 | 0.051 | 0.000 | 0.000 | 0.000 | 0.000 | 0.017 |
| 459.4 | A′ | 0.2919 0.0000 0.2769 | 0.047 | 0.000 | 0.042 | 0.000 | 0.045 | 0.000 | 0.030 |
| 467.1 | A″ | 0.0000 0.2152 0.0000 | 0.000 | 0.025 | 0.000 | 0.000 | 0.000 | 0.000 | 0.008 |
| 477.3 | A′ | 0.2311 0.0000 -0.3058 | 0.027 | 0.000 | 0.048 | 0.000 | -0.036 | 0.000 | 0.025 |
| 479.0 | A′ | -0.2438 0.0000 -0.0372 | 0.030 | 0.000 | 0.001 | 0.000 | 0.005 | 0.000 | 0.010 |
| 480.0 | A″ | 0.0000 -0.2245 0.0000 | 0.000 | 0.025 | 0.000 | 0.000 | 0.000 | 0.000 | 0.008 |
| 490.6 | A′ | -0.0025 0.0000 -0.0360 | 0.000 | 0.000 | 0.001 | 0.000 | 0.000 | 0.000 | 0.000 |
| 492.4 | A″ | 0.0000 -0.2988 0.0000 | 0.000 | 0.043 | 0.000 | 0.000 | 0.000 | 0.000 | 0.014 |
| 500.4 | A″ | 0.0000 -0.3322 0.0000 | 0.000 | 0.051 | 0.000 | 0.000 | 0.000 | 0.000 | 0.017 |
| 521.2 | A″ | 0.0000 -0.3079 0.0000 | 0.000 | 0.041 | 0.000 | 0.000 | 0.000 | 0.000 | 0.014 |
| 521.7 | A′ | 0.0435 0.0000 -0.5559 | 0.001 | 0.000 | 0.132 | 0.000 | -0.010 | 0.000 | 0.044 |
| 555.3 | A″ | 0.0000 -0.3415 0.0000 | 0.000 | 0.044 | 0.000 | 0.000 | 0.000 | 0.000 | 0.015 |
| 558.9 | A′ | 0.1674 0.0000 0.1824 | 0.010 | 0.000 | 0.012 | 0.000 | 0.011 | 0.000 | 0.008 |
| 565.1 | A′ | -0.2241 0.0000 -0.3316 | 0.018 | 0.000 | 0.040 | 0.000 | 0.027 | 0.000 | 0.019 |
| 578.1 | A″ | 0.0000 -0.6264 0.0000 | 0.000 | 0.137 | 0.000 | 0.000 | 0.000 | 0.000 | 0.046 |
| 596.1 | A′ | -0.1071 0.0000 0.3865 | 0.004 | 0.000 | 0.049 | 0.000 | -0.014 | 0.000 | 0.018 |
| 599.1 | A″ | 0.0000 -0.3112 0.0000 | 0.000 | 0.031 | 0.000 | 0.000 | 0.000 | 0.000 | 0.010 |
| 611.5 | A″ | 0.0000 0.1950 0.0000 | 0.000 | 0.012 | 0.000 | 0.000 | 0.000 | 0.000 | 0.004 |
| 616.2 | A′ | 0.5324 0.0000 -0.4105 | 0.087 | 0.000 | 0.052 | 0.000 | -0.067 | 0.000 | 0.046 |
| 616.9 | A′ | 0.5885 0.0000 -0.3579 | 0.106 | 0.000 | 0.039 | 0.000 | -0.064 | 0.000 | 0.048 |
| 639.9 | A″ | 0.0000 -0.1489 0.0000 | 0.000 | 0.006 | 0.000 | 0.000 | 0.000 | 0.000 | 0.002 |
| 641.4 | A′ | -0.2677 0.0000 -0.3164 | 0.020 | 0.000 | 0.028 | 0.000 | 0.024 | 0.000 | 0.016 |
| 650.8 | A″ | 0.0000 -0.4579 0.0000 | 0.000 | 0.058 | 0.000 | 0.000 | 0.000 | 0.000 | 0.019 |
| 652.7 | A′ | -0.7644 0.0000 -0.1924 | 0.160 | 0.000 | 0.010 | 0.000 | 0.040 | 0.000 | 0.057 |
| 680.1 | A′ | -0.0746 0.0000 -0.0860 | 0.001 | 0.000 | 0.002 | 0.000 | 0.002 | 0.000 | 0.001 |
| 698.4 | A″ | 0.0000 0.1396 0.0000 | 0.000 | 0.005 | 0.000 | 0.000 | 0.000 | 0.000 | 0.002 |
| 831.9 | A′ | 0.8788 0.0000 0.3929 | 0.130 | 0.000 | 0.026 | 0.000 | 0.058 | 0.000 | 0.052 |
| 843.7 | A″ | 0.0000 0.9420 0.0000 | 0.000 | 0.145 | 0.000 | 0.000 | 0.000 | 0.000 | 0.048 |
| 873.7 | A′ | 0.6171 0.0000 -0.2852 | 0.058 | 0.000 | 0.012 | 0.000 | -0.027 | 0.000 | 0.023 |
| 875.7 | A″ | 0.0000 0.8178 0.0000 | 0.000 | 0.102 | 0.000 | 0.000 | 0.000 | 0.000 | 0.034 |
| 918.2 | A″ | 0.0000 -0.3331 0.0000 | 0.000 | 0.015 | 0.000 | 0.000 | 0.000 | 0.000 | 0.005 |
| 930.0 | A′ | -0.2383 0.0000 -0.3119 | 0.008 | 0.000 | 0.013 | 0.000 | 0.010 | 0.000 | 0.007 |
| 951.4 | A″ | 0.0000 -0.7326 0.0000 | 0.000 | 0.069 | 0.000 | 0.000 | 0.000 | 0.000 | 0.023 |
| 981.5 | A′ | -0.7417 0.0000 -0.5562 | 0.066 | 0.000 | 0.037 | 0.000 | 0.050 | 0.000 | 0.035 |
| 984.6 | A″ | 0.0000 -1.1721 0.0000 | 0.000 | 0.165 | 0.000 | 0.000 | 0.000 | 0.000 | 0.055 |
| 991.4 | A′ | 0.1335 0.0000 1.0513 | 0.002 | 0.000 | 0.131 | 0.000 | 0.017 | 0.000 | 0.044 |
| 1004.4 | A″ | 0.0000 -0.2925 0.0000 | 0.000 | 0.010 | 0.000 | 0.000 | 0.000 | 0.000 | 0.003 |
| 1007.0 | A′ | -1.4399 0.0000 0.8647 | 0.238 | 0.000 | 0.086 | 0.000 | -0.143 | 0.000 | 0.108 |
| 1018.9 | A′ | 0.4213 0.0000 -0.2128 | 0.020 | 0.000 | 0.005 | 0.000 | -0.010 | 0.000 | 0.008 |
| 1034.2 | A″ | 0.0000 -0.4060 0.0000 | 0.000 | 0.018 | 0.000 | 0.000 | 0.000 | 0.000 | 0.006 |
| 1034.3 | A′ | -0.0745 0.0000 -1.3870 | 0.001 | 0.000 | 0.209 | 0.000 | 0.011 | 0.000 | 0.070 |
| 1051.9 | A′ | 0.3834 0.0000 -0.8152 | 0.015 | 0.000 | 0.070 | 0.000 | -0.033 | 0.000 | 0.028 |
| 1065.4 | A″ | 0.0000 0.1137 0.0000 | 0.000 | 0.001 | 0.000 | 0.000 | 0.000 | 0.000 | 0.000 |
| 1071.1 | A′ | -0.1277 0.0000 0.1627 | 0.002 | 0.000 | 0.003 | 0.000 | -0.002 | 0.000 | 0.001 |
| 1085.4 | A″ | 0.0000 1.0305 0.0000 | 0.000 | 0.105 | 0.000 | 0.000 | 0.000 | 0.000 | 0.035 |
| 1088.3 | A′ | 0.5778 0.0000 0.1348 | 0.033 | 0.000 | 0.002 | 0.000 | 0.008 | 0.000 | 0.012 |
| 1097.8 | A″ | 0.0000 -0.2791 0.0000 | 0.000 | 0.008 | 0.000 | 0.000 | 0.000 | 0.000 | 0.003 |
| 1124.6 | A″ | 0.0000 -0.9888 0.0000 | 0.000 | 0.090 | 0.000 | 0.000 | 0.000 | 0.000 | 0.030 |
| 1124.9 | A′ | -1.3162 0.0000 -0.6486 | 0.159 | 0.000 | 0.039 | 0.000 | 0.079 | 0.000 | 0.066 |
| 1132.5 | A′ | -0.0697 0.0000 -0.4027 | 0.000 | 0.000 | 0.015 | 0.000 | 0.003 | 0.000 | 0.005 |
| 1136.0 | A″ | 0.0000 -0.0826 0.0000 | 0.000 | 0.001 | 0.000 | 0.000 | 0.000 | 0.000 | 0.000 |
| 1169.7 | A″ | 0.0000 -0.2787 0.0000 | 0.000 | 0.007 | 0.000 | 0.000 | 0.000 | 0.000 | 0.002 |
| 1204.5 | A′ | 0.0585 0.0000 1.1089 | 0.000 | 0.000 | 0.099 | 0.000 | 0.005 | 0.000 | 0.033 |
| 1229.3 | A″ | 0.0000 -0.0631 0.0000 | 0.000 | 0.000 | 0.000 | 0.000 | 0.000 | 0.000 | 0.000 |
| 1244.9 | A′ | -0.5122 0.0000 -0.1586 | 0.020 | 0.000 | 0.002 | 0.000 | 0.006 | 0.000 | 0.007 |
| 1248.7 | A″ | 0.0000 -1.0020 0.0000 | 0.000 | 0.075 | 0.000 | 0.000 | 0.000 | 0.000 | 0.025 |

With ε∞, the static permittivity is:

```
9.242  0.000  0.547
0.000  6.853  0.000
0.547  0.000  7.608
```

Its principal values are 6.85, 7.44 and 9.41, with a mean of 7.90, of which the lattice gives 64%. It is the value at fixed cell shape, harmonic and at 0 K.

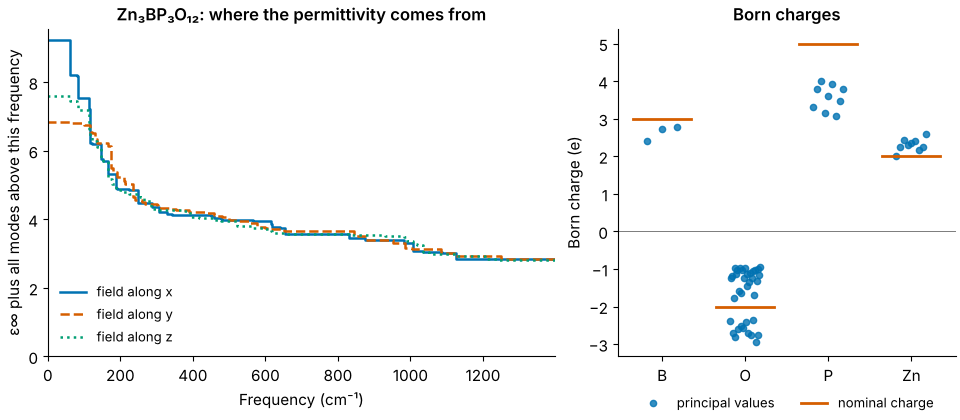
Left: the diagonal entries of the permittivity of polymorph S1 of Zn3BP3O12, as ε∞ plus what each real polar mode adds, summed from the highest mode down, so that they reach the static values at zero frequency. Right: the three principal values of the Born charge of each site, by element.

## Longitudinal modes

A long longitudinal wave of polarisation carries its own field, which stiffens it. For a wave along the unit vector q, the dynamical matrix gains 4π(e²/4πε₀) (q·p)(q·p)′/(V q·ε∞·q) between any two polar modes. The table has the polar modes' frequencies in cm⁻¹, in order, without that field and for waves along each axis. A row needn't be one mode throughout, since the field mixes them.

| No field | q along x | q along y | q along z |
| --- | --- | --- | --- |
| 60.9 | 64.0 | 60.9 | 61.5 |
| 65.6 | 65.6 | 65.7 | 65.6 |
| 81.7 | 81.8 | 81.7 | 81.8 |
| 83.5 | 86.6 | 83.5 | 84.7 |
| 87.7 | 87.7 | 87.7 | 87.7 |
| 100.2 | 100.2 | 100.6 | 100.2 |
| 113.8 | 114.4 | 113.8 | 115.7 |
| 116.1 | 116.1 | 117.5 | 116.1 |
| 117.5 | 121.3 | 117.5 | 119.5 |
| 121.3 | 121.8 | 121.4 | 121.3 |
| 122.1 | 126.5 | 122.1 | 123.8 |
| 129.7 | 129.7 | 131.0 | 129.7 |
| 134.8 | 134.8 | 135.0 | 134.8 |
| 135.0 | 135.0 | 136.2 | 136.5 |
| 144.8 | 144.8 | 144.8 | 144.8 |
| 145.5 | 149.7 | 145.5 | 148.8 |
| 153.0 | 154.2 | 153.0 | 154.0 |
| 158.9 | 158.9 | 158.9 | 158.9 |
| 165.9 | 165.9 | 166.3 | 165.9 |
| 166.3 | 171.8 | 166.4 | 172.1 |
| 175.2 | 175.2 | 175.7 | 175.2 |
| 175.7 | 175.8 | 178.7 | 179.4 |
| 179.9 | 179.9 | 184.1 | 179.9 |
| 186.9 | 190.0 | 186.9 | 190.1 |
| 190.2 | 191.1 | 190.2 | 191.1 |
| 191.1 | 198.2 | 195.2 | 193.8 |
| 207.8 | 207.9 | 207.8 | 208.8 |
| 208.8 | 208.8 | 210.5 | 209.7 |
| 213.6 | 213.6 | 215.7 | 213.6 |
| 223.5 | 224.4 | 223.5 | 224.5 |
| 234.4 | 234.4 | 238.3 | 234.4 |
| 239.9 | 239.9 | 248.7 | 239.9 |
| 250.0 | 254.4 | 250.0 | 250.7 |
| 254.6 | 260.3 | 254.6 | 255.7 |
| 260.9 | 260.9 | 263.5 | 260.9 |
| 265.9 | 266.6 | 265.9 | 269.2 |
| 269.2 | 269.2 | 273.0 | 269.3 |
| 283.7 | 283.8 | 283.7 | 286.6 |
| 286.8 | 291.0 | 286.8 | 292.9 |
| 301.2 | 301.2 | 301.2 | 301.2 |
| 302.7 | 302.7 | 307.2 | 302.7 |
| 307.2 | 313.7 | 308.0 | 309.5 |
| 329.4 | 334.1 | 329.4 | 329.4 |
| 334.1 | 334.5 | 335.7 | 334.1 |
| 342.6 | 342.8 | 342.6 | 342.8 |
| 353.6 | 353.6 | 354.2 | 353.6 |
| 369.5 | 369.5 | 370.0 | 369.5 |
| 376.6 | 376.9 | 376.6 | 377.1 |
| 389.6 | 389.6 | 390.9 | 389.6 |
| 390.9 | 391.7 | 391.7 | 398.9 |
| 402.9 | 402.9 | 403.0 | 402.9 |
| 416.3 | 416.3 | 416.3 | 418.7 |
| 438.4 | 438.4 | 439.7 | 438.4 |
| 449.7 | 450.4 | 449.7 | 450.1 |
| 450.4 | 450.7 | 450.6 | 450.4 |
| 459.0 | 459.0 | 459.4 | 459.0 |
| 459.4 | 461.9 | 461.1 | 461.7 |
| 467.1 | 467.1 | 468.5 | 467.1 |
| 477.3 | 477.9 | 477.3 | 479.0 |
| 479.0 | 480.0 | 479.0 | 480.0 |
| 480.0 | 482.3 | 481.2 | 480.3 |
| 490.6 | 490.6 | 490.6 | 490.7 |
| 492.4 | 492.4 | 494.2 | 492.4 |
| 500.4 | 500.4 | 504.1 | 500.4 |
| 521.2 | 521.2 | 521.7 | 521.2 |
| 521.7 | 521.7 | 524.0 | 530.3 |
| 555.3 | 555.3 | 557.7 | 555.3 |
| 558.9 | 559.4 | 558.9 | 559.5 |
| 565.1 | 566.2 | 565.1 | 568.5 |
| 578.1 | 578.1 | 587.6 | 578.1 |
| 596.1 | 596.3 | 596.1 | 599.1 |
| 599.1 | 599.1 | 603.0 | 599.4 |
| 611.5 | 611.5 | 613.3 | 611.5 |
| 616.2 | 616.5 | 616.2 | 616.6 |
| 616.9 | 626.5 | 616.9 | 625.3 |
| 639.9 | 639.9 | 640.4 | 639.9 |
| 641.4 | 642.4 | 641.4 | 645.2 |
| 650.8 | 650.8 | 652.7 | 650.8 |
| 652.7 | 672.2 | 657.3 | 654.7 |
| 680.1 | 680.6 | 680.1 | 680.4 |
| 698.4 | 698.4 | 698.9 | 698.4 |
| 831.9 | 843.5 | 831.9 | 834.4 |
| 843.7 | 843.7 | 853.5 | 843.7 |
| 873.7 | 875.7 | 873.7 | 874.8 |
| 875.7 | 881.4 | 888.2 | 875.7 |
| 918.2 | 918.2 | 919.9 | 918.2 |
| 930.0 | 930.7 | 930.0 | 930.9 |
| 951.4 | 951.4 | 957.4 | 951.4 |
| 981.5 | 984.6 | 981.5 | 982.8 |
| 984.6 | 985.2 | 991.4 | 984.6 |
| 991.4 | 991.5 | 1001.8 | 997.7 |
| 1004.4 | 1004.4 | 1007.0 | 1004.4 |
| 1007.0 | 1017.7 | 1013.3 | 1013.8 |
| 1018.9 | 1034.1 | 1018.9 | 1019.4 |
| 1034.2 | 1034.2 | 1034.3 | 1034.2 |
| 1034.3 | 1041.5 | 1038.4 | 1047.1 |
| 1051.9 | 1058.3 | 1051.9 | 1065.4 |
| 1065.4 | 1065.4 | 1065.6 | 1070.7 |
| 1071.1 | 1071.5 | 1071.1 | 1085.4 |
| 1085.4 | 1085.4 | 1088.3 | 1087.0 |
| 1088.3 | 1093.8 | 1095.9 | 1095.2 |
| 1097.8 | 1097.8 | 1103.2 | 1097.8 |
| 1124.6 | 1124.6 | 1124.9 | 1124.6 |
| 1124.9 | 1132.4 | 1132.5 | 1130.0 |
| 1132.5 | 1136.0 | 1135.9 | 1136.0 |
| 1136.0 | 1169.7 | 1156.7 | 1147.7 |
| 1169.7 | 1183.9 | 1175.2 | 1169.7 |
| 1204.5 | 1204.8 | 1204.5 | 1229.3 |
| 1229.3 | 1229.3 | 1229.3 | 1241.8 |
| 1244.9 | 1248.7 | 1244.9 | 1248.7 |
| 1248.7 | 1256.4 | 1281.1 | 1254.4 |

The Lyddane–Sachs–Teller relation checks the bookkeeping: the product of the squared frequencies with the field, over that without it, has to equal ε(0)/ε∞ along q. Along x the product is 3.264, and 9.242/2.832 = 3.264. Along y the product is 2.411, and 6.853/2.843 = 2.411. Along z the product is 2.691, and 7.608/2.827 = 2.691.

Over all directions the highest polar vibration reaches 1281 cm⁻¹, against 1249 without the field.

## Error bars

The response was calculated again on the same structure in HSE06, from a mesh of 3×2×2, to see how much rests on the functional. That run printed:

```
  ε∞ (high-frequency dielectric tensor):
        2.738472     0.000000     0.005918
        0.000000     2.743897    -0.000000
        0.005918    -0.000000     2.732784
  Born effective charges Z* (e; rows j = field, columns β = displacement):
    site 0:
         2.71415   -0.15410    0.31775
         0.34955    2.53026   -0.00748
        -0.41629    0.25664    2.60750
    site 1:
         2.71415    0.15410    0.31775
        -0.34955    2.53026    0.00748
        -0.41629   -0.25664    2.60750
    site 2:
        -1.69954    0.29973   -0.60809
         0.17476   -1.37647    0.28804
        -0.47595    0.27056   -1.78086
    site 3:
        -1.77549   -0.78473   -0.19069
        -0.79333   -2.01251    0.19461
        -0.12674    0.29905   -1.63532
    site 4:
        -1.99726    0.00286    0.81707
        -0.06274   -1.10320    0.10040
         0.89478    0.09612   -1.85393
    site 5:
        -1.64485   -0.08597   -0.21845
        -0.08078   -1.63030   -0.74066
        -0.29053   -0.76371   -1.91269
    site 6:
        -2.16629   -0.41060    0.19412
        -0.42323   -1.97748    0.21477
         0.11393    0.07061   -1.06749
    site 7:
        -1.33762    0.24871    0.49140
         0.39188   -1.71628   -0.55902
         0.53613   -0.51353   -1.76093
    site 8:
        -1.89901   -0.42680    0.17142
        -0.46243   -1.64735    0.31111
         0.25118    0.45119   -1.47917
    site 9:
        -1.60012   -0.17544   -0.44813
        -0.26686   -1.41027   -0.64364
        -0.49990   -0.46400   -2.15487
    site 10:
        -1.43340    0.69509    0.17266
         0.60640   -2.30464   -0.24863
         0.26614   -0.26127   -1.28253
    site 11:
        -1.50263    0.45298    0.04768
         0.62056   -1.86277    0.29116
         0.03995    0.35264   -1.70633
    site 12:
        -1.65935    0.01924   -0.67977
        -0.01794   -1.01143    0.18600
        -0.67102    0.06757   -2.53271
    site 13:
        -1.47849    0.68571   -0.09942
         0.60179   -2.35049    0.39335
        -0.12885    0.35181   -1.09551
    site 14:
        -1.64485    0.08597   -0.21845
         0.08078   -1.63030    0.74066
        -0.29053    0.76371   -1.91269
    site 15:
        -1.43340   -0.69509    0.17266
        -0.60640   -2.30464    0.24863
         0.26614    0.26127   -1.28253
    site 16:
        -1.99726   -0.00286    0.81707
         0.06274   -1.10320   -0.10040
         0.89478   -0.09612   -1.85393
    site 17:
        -1.69954   -0.29973   -0.60809
        -0.17476   -1.37647   -0.28804
        -0.47595   -0.27056   -1.78086
    site 18:
        -1.47849   -0.68571   -0.09942
        -0.60179   -2.35049   -0.39335
        -0.12885   -0.35181   -1.09551
    site 19:
        -1.89901    0.42680    0.17142
         0.46243   -1.64735   -0.31111
         0.25118   -0.45119   -1.47917
    site 20:
        -1.33762   -0.24871    0.49140
        -0.39188   -1.71628    0.55902
         0.53613    0.51353   -1.76093
    site 21:
        -1.50263   -0.45298    0.04768
        -0.62056   -1.86277   -0.29116
         0.03995   -0.35264   -1.70633
    site 22:
        -1.77549    0.78473   -0.19069
         0.79333   -2.01251   -0.19461
        -0.12674   -0.29905   -1.63532
    site 23:
        -1.60012    0.17544   -0.44813
         0.26686   -1.41027    0.64364
        -0.49990    0.46400   -2.15487
    site 24:
        -1.65935   -0.01924   -0.67977
         0.01794   -1.01143   -0.18600
        -0.67102   -0.06757   -2.53271
    site 25:
        -2.16629    0.41060    0.19412
         0.42323   -1.97748   -0.21477
         0.11393   -0.07061   -1.06749
    site 26:
         3.96900   -0.14362   -0.33376
         0.07394    3.52450   -0.39714
         0.18286   -0.05868    3.63751
    site 27:
         3.42804   -0.08899    0.32093
         0.04504    3.62769    0.24375
         0.35575   -0.31577    3.63581
    site 28:
         3.11197    0.32329    0.09017
        -0.34074    3.75477    0.09955
        -0.14357    0.06270    3.48469
    site 29:
         3.96900    0.14362   -0.33376
        -0.07394    3.52450    0.39714
         0.18286    0.05868    3.63751
    site 30:
         3.11197   -0.32329    0.09017
         0.34074    3.75477   -0.09955
        -0.14357   -0.06270    3.48469
    site 31:
         3.42804    0.08899    0.32093
        -0.04504    3.62769   -0.24375
         0.35575    0.31577    3.63581
    site 32:
         2.27077   -0.07460   -0.15662
         0.04751    2.23918    0.11700
        -0.01050    0.26740    2.21208
    site 33:
         2.39082    0.02635   -0.03513
        -0.01160    2.33964   -0.01149
        -0.00291    0.04479    2.33584
    site 34:
         2.30929   -0.09088    0.14688
        -0.18916    2.38715   -0.06692
         0.12554   -0.12571    2.34890
    site 35:
         2.27077    0.07460   -0.15662
        -0.04751    2.23918   -0.11700
        -0.01050   -0.26740    2.21208
    site 36:
         2.30929    0.09088    0.14688
         0.18916    2.38715    0.06692
         0.12554    0.12571    2.34890
    site 37:
         2.39082   -0.02635   -0.03513
         0.01160    2.33964    0.01149
        -0.00291   -0.04479    2.33584
  Z* charge neutrality: 1.760e-6 e pre-enforcement
```

Its mean ε∞ is 2.7384, and its Born charges differ from the first run's by at most 0.036 e.

The mean of ε∞ is 2.83 ± 0.01. Worked out again, it changes by 0.006 with ε∞ raised by the program's estimate of its error. With the field's response in HSE06 instead it is 2.74, which the error bar leaves out.

The mean static permittivity is 7.90 ± 0.05. Worked out again, it changes by 0.049 with every frequency raised by 0.18%, as the tests moved the first frozen mode, with its noise added in quadrature; by 0.003 with the Born charges raised by the program's estimate of their error; by 0.006 with ε∞ raised by the program's estimate of its error. In quadrature those give 0.049. With the field's response in HSE06 instead it is 7.83, which the error bar leaves out.

The error bars are numerical, and rounded up. They leave out the functional's own error, which is usually the larger, and all effects of temperature.

```
Our DFT code, r²SCAN, ε∞ and the Born charges: 38 atoms (Cc at rest), 3×3×3 k-points, 500 eV, 4 s on one NVIDIA H100 GPU
Our DFT code, HSE06, ε∞ and the Born charges: 38 atoms (Cc at rest), 3×2×2 k-points, 500 eV, 65 s on one NVIDIA H100 GPU
```

## Limits

The static value is harmonic, at 0 K and fixed cell shape, and leaves out any conduction by ions or electrons.
